# Inelastic neutron scattering: RbMg2Tl4HgI10, polymorph F1

The nominal charges in RbMg2Tl4HgI10 are Rb +1, Mg +2, Tl +1, Hg +1 and I -1.

The phonons here are calculated in the learned interatomic potential that was used for the structure search.

A neutron that creates a phonon loses that phonon's energy, so the scattering at each momentum transfer Q maps the spectrum. For one mode of angular frequency ω and eigenvector e, the strength is |Σ b·exp(−Q·U·Q/2)·(Q·e)/√m|²·(n + 1)·ħ/(2ω). Σ runs over the primitive cell's N atoms, b is the natural element's coherent scattering length in pymatgen's table, U the atom's mean square displacement, m its mass and n the mode's occupation. The dynamical matrix is taken at Q with the atoms' positions in its phases, so e already holds the phase factor through which the atoms interfere. S(Q, E) is the sum of the strengths in an energy bin, averaged over the directions of Q, and divided by N and by the bin's width. Modes under 0.1 THz are left out.

Polymorph F1 is an ensemble of orderings. This covers ordering F1-1 (P2, 36 atoms) and ordering F1-2 (P1, 36 atoms), which stand for 72% and 27% of its weight at 300 K, each for itself and for any uncalculated orderings that are assigned to it.

## Ordering F1-1

The phonons are the learned potential's, from a supercell of 1224 atoms. In each of 40 shells of Q, 0.25 1/Å thick, 100 vectors were drawn at random. The table gives S(Q, E) in thousandths of fm² per meV and atom, averaged over ranges of Q in 1/Å. Empty rows are skipped. Below the optical modes the scattering comes from few of the vectors, and is the least sure. Warming fills the low modes, but its thermal factor also weakens every one-phonon line, so the warm spectrum can lie under the cold one at high energies.

| Energy (meV) | 20 K, Q 0 to 2 | 20 K, Q 2 to 4 | 20 K, Q 4 to 6 | 20 K, Q 6 to 8 | 20 K, Q 8 to 10 | 300 K, Q 2 to 10 |
| --- | --- | --- | --- | --- | --- | --- |
| 0.0 to 1.0 | 1.6 | 25.5 | 76.7 | 132.5 | 116.3 | 281.3 |
| 1.0 to 2.0 | 16.1 | 134.4 | 305.8 | 541.0 | 800.4 | 870.3 |
| 2.0 to 2.9 | 35.6 | 268.1 | 672.1 | 1184.2 | 1710.9 | 1411.6 |
| 2.9 to 3.9 | 33.2 | 254.4 | 637.7 | 1129.3 | 1651.8 | 1230.1 |
| 3.9 to 4.9 | 29.1 | 215.1 | 552.7 | 969.5 | 1418.1 | 953.2 |
| 4.9 to 5.9 | 22.6 | 164.7 | 414.8 | 731.4 | 1082.1 | 644.2 |
| 5.9 to 6.8 | 13.5 | 91.6 | 240.4 | 428.8 | 616.2 | 328.2 |
| 6.8 to 7.8 | 8.3 | 62.4 | 159.7 | 282.5 | 415.8 | 215.0 |
| 7.8 to 8.8 | 8.4 | 67.9 | 175.6 | 294.7 | 432.1 | 214.7 |
| 8.8 to 9.8 | 6.5 | 51.4 | 129.1 | 229.4 | 332.6 | 154.9 |
| 9.8 to 10.7 | 2.7 | 18.0 | 44.5 | 80.1 | 116.6 | 46.8 |
| 10.7 to 11.7 | 0.1 | 0.9 | 1.9 | 3.7 | 5.7 | 2.1 |
| 12.7 to 13.7 | 0.5 | 3.9 | 12.9 | 21.6 | 29.7 | 13.2 |
| 13.7 to 14.6 | 0.6 | 4.9 | 12.3 | 21.6 | 34.0 | 11.8 |
| 14.6 to 15.6 | 0.8 | 6.0 | 15.0 | 26.4 | 41.1 | 14.0 |
| 17.6 to 18.5 | 0.1 | 0.9 | 2.8 | 4.7 | 6.8 | 2.2 |
| 18.5 to 19.5 | 0.6 | 2.5 | 8.1 | 14.5 | 23.0 | 6.7 |
| 24.4 to 25.4 | 1.2 | 4.6 | 12.2 | 25.2 | 35.8 | 8.5 |
| 28.3 to 29.3 | 2.7 | 17.1 | 42.8 | 74.0 | 102.4 | 27.6 |
| 29.3 to 30.2 | 1.6 | 9.2 | 21.8 | 38.3 | 58.5 | 14.4 |
| 30.2 to 31.2 | 0.1 | 0.7 | 1.5 | 2.5 | 3.4 | 0.9 |
| 31.2 to 32.2 | 2.7 | 15.5 | 38.7 | 68.7 | 95.9 | 24.8 |
| 32.2 to 33.2 | 1.5 | 8.1 | 19.4 | 32.5 | 49.7 | 12.6 |
| 34.1 to 35.1 | 0.6 | 3.0 | 9.0 | 13.8 | 21.4 | 5.9 |
| 35.1 to 36.1 | 2.2 | 12.1 | 31.6 | 59.9 | 82.2 | 22.1 |
| 36.1 to 37.1 | 0.8 | 4.2 | 10.9 | 21.1 | 25.8 | 7.4 |
| 37.1 to 38.0 | 0.1 | 0.8 | 1.5 | 2.6 | 4.8 | 1.1 |

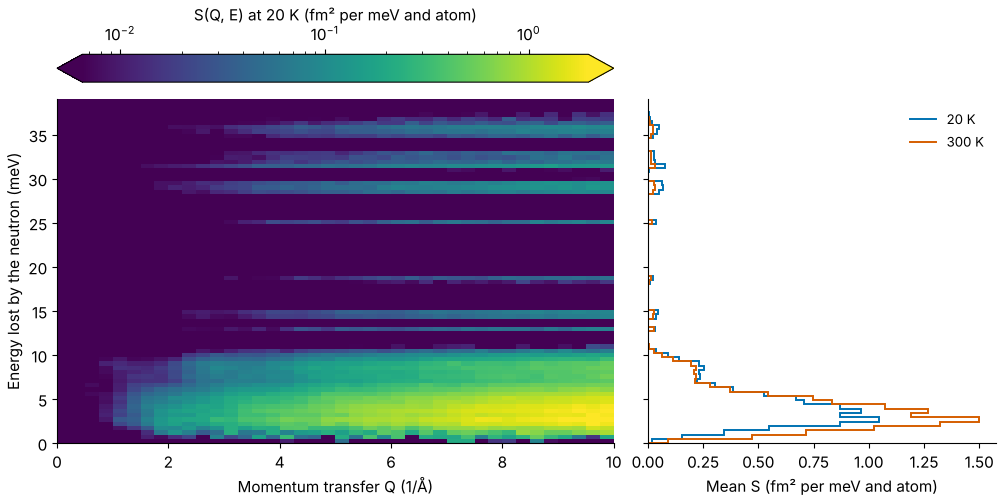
The coherent one-phonon scattering by a powder of ordering F1-1 at 20 K (left, on a logarithmic scale), and its mean over Q from 2 to 10 1/Å at two temperatures (right). The speckle comes from sampling 100 vectors in each shell of Q.

These are the peaks of the mean spectrum at 20 K. A peak is a bin, 0.49 meV wide, that stands over three combined standard errors above the dip between it and any higher one. The search starts after the first bin that lies wholly above 0.1 THz, and at most the ten highest are listed.

| Energy (meV) | THz | S (fm² per meV and atom) | Standard error of S over ten batches of directions |
| --- | --- | --- | --- |
| 2.7 | 0.65 | 1.0465 | ±0.0092 |
| 3.7 | 0.88 | 0.9663 | ±0.0079 |
| 8.5 | 2.06 | 0.2527 | ±0.0018 |
| 12.9 | 3.12 | 0.0341 | ±0.0012 |
| 14.9 | 3.60 | 0.0440 | ±0.0006 |
| 18.8 | 4.54 | 0.0241 | ±0.0010 |
| 25.1 | 6.07 | 0.0389 | ±0.0015 |
| 29.0 | 7.01 | 0.0680 | ±0.0012 |
| 31.4 | 7.60 | 0.0752 | ±0.0011 |
| 35.8 | 8.66 | 0.0506 | ±0.0013 |

## Ordering F1-2

The phonons are the learned potential's, from a supercell of 1152 atoms. In each of 40 shells of Q, 0.25 1/Å thick, 100 vectors were drawn at random. The table gives S(Q, E) in thousandths of fm² per meV and atom, averaged over ranges of Q in 1/Å. Empty rows are skipped. Below the optical modes the scattering comes from few of the vectors, and is the least sure. Warming fills the low modes, but its thermal factor also weakens every one-phonon line, so the warm spectrum can lie under the cold one at high energies.

| Energy (meV) | 20 K, Q 0 to 2 | 20 K, Q 2 to 4 | 20 K, Q 4 to 6 | 20 K, Q 6 to 8 | 20 K, Q 8 to 10 | 300 K, Q 2 to 10 |
| --- | --- | --- | --- | --- | --- | --- |
| 0.0 to 1.0 | 9.3 | 34.3 | 35.2 | 128.6 | 186.9 | 236.1 |
| 1.0 to 2.0 | 11.7 | 98.6 | 311.7 | 402.3 | 629.2 | 769.0 |
| 2.0 to 2.9 | 31.7 | 255.1 | 643.6 | 1115.5 | 1660.1 | 1425.0 |
| 2.9 to 3.9 | 34.9 | 268.0 | 686.8 | 1214.7 | 1770.9 | 1362.1 |
| 3.9 to 4.9 | 29.6 | 214.7 | 559.0 | 981.9 | 1455.4 | 993.7 |
| 4.9 to 5.9 | 20.9 | 154.0 | 382.1 | 708.0 | 1019.5 | 628.7 |
| 5.9 to 6.8 | 12.6 | 88.6 | 228.9 | 410.0 | 583.7 | 334.6 |
| 6.8 to 7.8 | 9.7 | 70.4 | 185.4 | 332.1 | 473.5 | 253.5 |
| 7.8 to 8.8 | 8.8 | 67.2 | 175.8 | 309.0 | 438.4 | 226.0 |
| 8.8 to 9.8 | 6.8 | 52.9 | 138.2 | 240.6 | 352.0 | 169.0 |
| 9.8 to 10.7 | 2.0 | 13.2 | 34.0 | 63.9 | 91.7 | 40.2 |
| 10.7 to 11.7 | 0.3 | 2.0 | 4.0 | 8.8 | 13.1 | 5.3 |
| 11.7 to 12.7 | 0.0 | 0.0 | 0.1 | 0.2 | 0.2 | 0.1 |
| 12.7 to 13.7 | 0.6 | 4.9 | 13.7 | 20.6 | 31.0 | 14.3 |
| 13.7 to 14.6 | 0.6 | 5.0 | 11.6 | 20.3 | 32.3 | 11.5 |
| 14.6 to 15.6 | 0.8 | 6.7 | 16.5 | 27.7 | 45.2 | 15.7 |
| 17.6 to 18.6 | 0.8 | 4.7 | 10.9 | 19.6 | 28.8 | 9.5 |
| 24.4 to 25.4 | 1.3 | 4.7 | 12.1 | 25.1 | 36.3 | 8.6 |
| 28.3 to 29.3 | 2.0 | 12.0 | 32.3 | 56.9 | 80.8 | 21.1 |
| 29.3 to 30.3 | 2.2 | 12.3 | 30.0 | 56.5 | 78.1 | 20.2 |
| 30.3 to 31.2 | 1.0 | 5.9 | 15.1 | 27.3 | 37.2 | 9.8 |
| 31.2 to 32.2 | 1.9 | 11.2 | 27.8 | 49.8 | 74.2 | 18.2 |
| 32.2 to 33.2 | 1.1 | 5.9 | 15.3 | 27.0 | 37.8 | 10.0 |
| 34.2 to 35.1 | 1.1 | 6.4 | 14.6 | 25.6 | 37.1 | 10.6 |
| 35.1 to 36.1 | 2.1 | 11.4 | 28.6 | 47.8 | 71.4 | 19.2 |
| 36.1 to 37.1 | 0.7 | 4.6 | 10.4 | 16.5 | 27.3 | 7.0 |
| 37.1 to 38.1 | 0.1 | 0.6 | 1.7 | 2.4 | 3.2 | 0.9 |

These are the peaks of the mean spectrum at 20 K. A peak is a bin, 0.49 meV wide, that stands over three combined standard errors above the dip between it and any higher one. The search starts after the first bin that lies wholly above 0.1 THz, and at most the ten highest are listed.

| Energy (meV) | THz | S (fm² per meV and atom) | Standard error of S over ten batches of directions |
| --- | --- | --- | --- |
| 3.2 | 0.77 | 1.0091 | ±0.0093 |
| 12.9 | 3.13 | 0.0351 | ±0.0011 |
| 14.9 | 3.60 | 0.0480 | ±0.0005 |
| 25.1 | 6.08 | 0.0391 | ±0.0015 |
| 28.6 | 6.91 | 0.0469 | ±0.0010 |
| 31.0 | 7.50 | 0.0427 | ±0.0010 |
| 32.0 | 7.73 | 0.0785 | ±0.0009 |
| 33.0 | 7.97 | 0.0395 | ±0.0013 |
| 34.9 | 8.44 | 0.0418 | ±0.0011 |
| 35.9 | 8.68 | 0.0480 | ±0.0011 |

## Limits

As a test, six supercells were drawn from the harmonic phonons' own distribution of displacements, with zero-point motion. This is the rms force that the harmonic constants miss in them, as a share of the whole, at the first of 100, 300 and 600 K where it passes 40%. The test's supercell is smaller than the phonons', and has harmonic constants of its own. A large share need not shift an element's mean frequency much.

| T (K) | All atoms of ordering F1-1 | Mg | Rb | I | Hg | Tl |
| --- | --- | --- | --- | --- | --- | --- |
| 300 | 43% | 31% | 55% | 42% | 38% | 58% |

| T (K) | All atoms of ordering F1-2 | Mg | Rb | I | Hg | Tl |
| --- | --- | --- | --- | --- | --- | --- |
| 300 | 43% | 31% | 53% | 43% | 38% | 57% |

The bars cover the sampling alone. Incoherent scattering, absorption, scattering by several phonons and the modes' widths are left out, as is which Q and E an instrument can reach. For these phonons DFT's structure of ordering F1-2 was relaxed afresh in the learned potential, which changed it by −2.6% in volume and up to 0.49 Å in an atom's place. The phonons are those of the result, which can differ from the search's structure too. In ordering F1-1 43% of the rms force at 300 K isn't harmonic, so its values at that temperature and above are rough. In ordering F1-2 43% of the rms force at 300 K isn't harmonic, so its values at that temperature and above are rough. No separate long-range electric term is added to the phonons, so the splitting of longitudinal from transverse optical modes is missing at Γ and rough near it. Neutrons are strongly absorbed by natural Hg, and that absorption is left out.
